# Thermoelectric transport: RbMgAuBr4, polymorph S4

The bands are VASP's, in r²SCAN, with a Hubbard U where the polymorph has one.

The nominal charges in RbMgAuBr4 are Rb +1, Mg +2, Au +1 and Br -1.

## Thermoelectric transport in RbMgAuBr4 (S4)

The values are those of state S4, which stands for the polymorph. The bands, and any rates of scattering, are those of the calculation of the carriers.

### From the bands alone

The Seebeck coefficient S is the mean entropy that a carrier takes with it, over its charge. It depends on how the time between collisions changes with energy, and not on its size, so with few carriers, all of one kind, the bands nearly settle it. Rigid bands are filled to each doping. Two simple models show how much it hangs on the scattering: one time for all carriers, and a rate in proportion to the density of states, as sound waves give. σ/τ is the conductivity for each second of that one time. A mean S is tr(σS)/tr σ, in which each direction counts by its conductivity, so off-diagonal terms can put it outside the three entries shown. The second model's rate can turn the sign of S, which is that model's doing and no prediction. Where heat excites about as many carriers as the doping gives, electrons and holes cancel in S, which then hangs on the gap and on the ratio of their times.

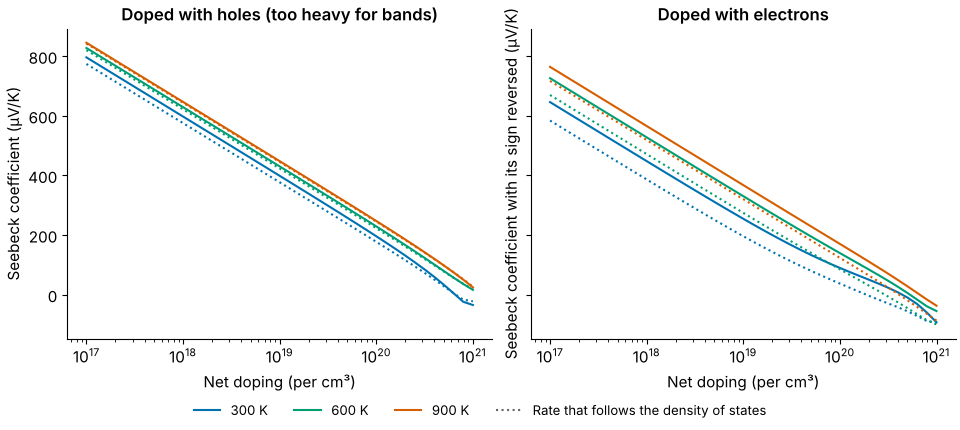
The Seebeck coefficient of RbMgAuBr4 (S4) from its bands alone, for grains side by side. Solid lines give every carrier the same time between collisions, and dotted ones a rate of scattering in proportion to the density of states. Where the carriers are too heavy for bands, the values are only formal.

With holes, which are too heavy for band transport, so that these are formal values, BoltzTraP2's sums give the following, with S in μV/K:

| T (K) | Net doping per cm³ | Fermi level into the band (eV) | S xx | S yy | S zz | Mean S | Mean S in the second model | σ/τ (S/(m s)) |
| --- | --- | --- | --- | --- | --- | --- | --- | --- |
| 300 | 10¹⁷ | −0.206 | +801 | +790 | +798 | +796 | +774 | 2.12×10¹⁴ |
| 300 | 3×10¹⁷ | −0.178 | +707 | +695 | +704 | +702 | +680 | 6.36×10¹⁴ |
| 300 | 10¹⁸ | −0.147 | +603 | +591 | +600 | +598 | +576 | 2.12×10¹⁵ |
| 300 | 3×10¹⁸ | −0.118 | +508 | +496 | +505 | +503 | +481 | 6.34×10¹⁵ |
| 300 | 10¹⁹ | −0.087 | +404 | +393 | +401 | +399 | +377 | 2.10×10¹⁶ |
| 300 | 3×10¹⁹ | −0.058 | +308 | +298 | +305 | +303 | +282 | 6.16×10¹⁶ |
| 300 | 10²⁰ | −0.024 | +200 | +192 | +198 | +196 | +177 | 1.90×10¹⁷ |
| 300 | 3×10²⁰ | +0.011 | +92 | +93 | +92 | +90 | +78 | 4.51×10¹⁷ |
| 300 | 10²¹ | +0.081 | −79 | +28 | −17 | −34 | −22 | 4.55×10¹⁷ |
| 600 | 10¹⁷ | −0.450 | +821 | +840 | +832 | +828 | +821 | 1.06×10¹⁴ |
| 600 | 3×10¹⁷ | −0.393 | +726 | +745 | +738 | +733 | +726 | 3.19×10¹⁴ |
| 600 | 10¹⁸ | −0.331 | +623 | +642 | +634 | +629 | +622 | 1.06×10¹⁵ |
| 600 | 3×10¹⁸ | −0.274 | +528 | +547 | +539 | +535 | +527 | 3.19×10¹⁵ |
| 600 | 10¹⁹ | −0.212 | +424 | +443 | +435 | +431 | +423 | 1.06×10¹⁶ |
| 600 | 3×10¹⁹ | −0.154 | +328 | +348 | +340 | +335 | +328 | 3.12×10¹⁶ |
| 600 | 10²⁰ | −0.089 | +221 | +244 | +234 | +229 | +223 | 9.82×10¹⁶ |
| 600 | 3×10²⁰ | −0.023 | +117 | +149 | +135 | +129 | +125 | 2.49×10¹⁷ |
| 600 | 10²¹ | +0.081 | −17 | +49 | +29 | +16 | +18 | 4.37×10¹⁷ |
| 900 | 10¹⁷ | −0.702 | +835 | +860 | +851 | +845 | +842 | 7.08×10¹³ |
| 900 | 3×10¹⁷ | −0.616 | +740 | +766 | +756 | +751 | +748 | 2.12×10¹⁴ |
| 900 | 10¹⁸ | −0.523 | +636 | +662 | +653 | +647 | +644 | 7.08×10¹⁴ |
| 900 | 3×10¹⁸ | −0.438 | +541 | +567 | +558 | +552 | +549 | 2.12×10¹⁵ |
| 900 | 10¹⁹ | −0.344 | +437 | +463 | +454 | +448 | +445 | 7.04×10¹⁵ |
| 900 | 3×10¹⁹ | −0.258 | +342 | +368 | +359 | +353 | +350 | 2.08×10¹⁶ |
| 900 | 10²⁰ | −0.161 | +236 | +264 | +254 | +247 | +245 | 6.64×10¹⁶ |
| 900 | 3×10²⁰ | −0.065 | +133 | +166 | +155 | +148 | +146 | 1.74×10¹⁷ |
| 900 | 10²¹ | +0.075 | +1 | +45 | +35 | +25 | +27 | 3.49×10¹⁷ |

With four different tenths of the k-points left out of the fit, the mean S at 300 K and 10¹⁹ holes per cm³ is +398.6, +398.9, +399.0 and +398.8.

With electrons, BoltzTraP2's sums give the following, with S in μV/K:

| T (K) | Net doping per cm³ | Fermi level into the band (eV) | S xx | S yy | S zz | Mean S | Mean S in the second model | σ/τ (S/(m s)) |
| --- | --- | --- | --- | --- | --- | --- | --- | --- |
| 300 | 10¹⁷ | −0.131 | −647 | −639 | −650 | −646 | −584 | 3.60×10¹⁵ |
| 300 | 3×10¹⁷ | −0.102 | −553 | −544 | −555 | −552 | −490 | 1.08×10¹⁶ |
| 300 | 10¹⁸ | −0.071 | −450 | −441 | −452 | −448 | −387 | 3.60×10¹⁶ |
| 300 | 3×10¹⁸ | −0.041 | −356 | −347 | −358 | −355 | −294 | 1.07×10¹⁷ |
| 300 | 10¹⁹ | −0.007 | −256 | −247 | −258 | −255 | −196 | 3.52×10¹⁷ |
| 300 | 3×10¹⁹ | +0.031 | −172 | −160 | −174 | −170 | −115 | 1.01×10¹⁸ |
| 300 | 10²⁰ | +0.090 | −95 | −76 | −94 | −90 | −37 | 2.89×10¹⁸ |
| 300 | 3×10²⁰ | +0.166 | −38 | −5 | −24 | −27 | +26 | 5.54×10¹⁸ |
| 300 | 10²¹ | +0.292 | +112 | +126 | +85 | +92 | +93 | 2.98×10¹⁸ |
| 600 | 10¹⁷ | −0.327 | −732 | −712 | −729 | −726 | −670 | 2.50×10¹⁵ |
| 600 | 3×10¹⁷ | −0.270 | −637 | −617 | −634 | −632 | −575 | 7.50×10¹⁵ |
| 600 | 10¹⁸ | −0.208 | −534 | −513 | −531 | −528 | −472 | 2.50×10¹⁶ |
| 600 | 3×10¹⁸ | −0.151 | −439 | −419 | −436 | −434 | −377 | 7.46×10¹⁶ |
| 600 | 10¹⁹ | −0.087 | −337 | −316 | −333 | −331 | −275 | 2.45×10¹⁷ |
| 600 | 3×10¹⁹ | −0.025 | −244 | −222 | −240 | −238 | −183 | 7.03×10¹⁷ |
| 600 | 10²⁰ | +0.052 | −147 | −122 | −141 | −140 | −85 | 2.02×10¹⁸ |
| 600 | 3×10²⁰ | +0.142 | −59 | −30 | −49 | −51 | +2 | 4.05×10¹⁸ |
| 600 | 10²¹ | +0.294 | +74 | +114 | +48 | +55 | +100 | 3.43×10¹⁸ |
| 900 | 10¹⁷ | −0.552 | −770 | −748 | −766 | −764 | −717 | 1.65×10¹⁵ |
| 900 | 3×10¹⁷ | −0.467 | −675 | −654 | −671 | −670 | −623 | 4.94×10¹⁵ |
| 900 | 10¹⁸ | −0.374 | −571 | −550 | −567 | −566 | −519 | 1.64×10¹⁶ |
| 900 | 3×10¹⁸ | −0.288 | −477 | −455 | −473 | −471 | −424 | 4.92×10¹⁶ |
| 900 | 10¹⁹ | −0.194 | −373 | −352 | −369 | −368 | −321 | 1.62×10¹⁷ |
| 900 | 3×10¹⁹ | −0.105 | −279 | −257 | −275 | −273 | −226 | 4.68×10¹⁷ |
| 900 | 10²⁰ | −0.002 | −176 | −153 | −171 | −170 | −124 | 1.38×10¹⁸ |
| 900 | 3×10²⁰ | +0.110 | −79 | −54 | −75 | −75 | −29 | 2.97×10¹⁸ |
| 900 | 10²¹ | +0.287 | +49 | +85 | +34 | +37 | +87 | 3.33×10¹⁸ |

With four different tenths of the k-points left out of the fit, the mean S at 300 K and 10¹⁹ electrons per cm³ is −254.2, −254.4, −254.6 and −255.0.

### Limits

The error bar on a Seebeck coefficient from the bands alone is its largest change when a tenth of the k-points is left out of the fit. That covers the sampling alone, and not the functional or the model. Spin–orbit coupling is left out of S4, though heavy elements make up much of a band edge in the run that relaxed the cell, so that side's mass is uncertain. No power factor is given for holes. The holes' conductivity mass is over 3 electron masses, so they would go only about an atomic spacing between collisions, and band transport doesn't describe them. No power factor is given for electrons. It would need the static permittivity and the elastic constants of this cell from DFT. The holes are so heavy that they may hop, and the Seebeck coefficient of a band then doesn't apply. The bands are taken as rigid, and as they are at 0 K. Whether the crystal can be doped so far, or survives these temperatures, isn't decided here.
